# The orderings of Li4Fe2SnBr14 on framework F2

The nominal charges in Li4Fe2SnBr14 are Li +1, Fe +3, Sn +4 and Br -1. This lists ways in which its elements can be arranged on one framework, each relaxed, atoms and cell together. These energies come from a learned interatomic potential, not from DFT, and are for static structures at zero pressure.

Framework F2 was taken from state S6. In its cell of 42 atoms, Li and Fe share sites, which gives 495 arrangements. With the shared sites taken as alike it has space group P-1, and 2 symmetry operations map the cell on itself. Symmetry leaves 255 distinct ones, and all were relaxed. In 6 the atoms left the framework as they relaxed.

The mean cell, in Å and degrees: a 6.478, b 12.516, c 13.848, α 97.2, β 103.5, γ 95.2
Its other atoms, in fractional coordinates:
Sn 0.870 0.250 0.820
Sn 0.132 0.750 0.180
Br 0.938 0.128 0.667
Br 0.210 0.870 0.627
Br 0.200 0.629 0.025
Br 0.623 0.630 0.878
Br 0.787 0.129 0.375
Br 0.225 0.371 0.838
Br 0.513 0.131 0.804
Br 0.372 0.369 0.122
Br 0.061 0.631 0.731
Br 0.634 0.868 0.481
Br 0.353 0.871 0.911
Br 0.772 0.868 0.765
Br 0.362 0.128 0.519
Br 0.804 0.371 0.976
Br 0.913 0.632 0.447
Br 0.502 0.374 0.410
Br 0.218 0.130 0.232
Br 0.659 0.130 0.090
Br 0.774 0.629 0.160
Br 0.927 0.872 0.060
Br 0.486 0.628 0.592
Br 0.065 0.872 0.333
Br 0.074 0.128 0.941
Br 0.941 0.373 0.268
Br 0.667 0.373 0.702
Br 0.091 0.371 0.552
Br 0.335 0.627 0.299
Br 0.489 0.870 0.195
The shared sites:
1 0.292 0.251 0.663
2 0.419 0.750 0.752
3 0.150 0.246 0.393
4 0.984 0.750 0.881
5 0.553 0.751 0.021
6 0.716 0.249 0.521
7 0.282 0.750 0.478
8 0.449 0.249 0.978
9 0.845 0.751 0.608
10 0.019 0.253 0.122
11 0.583 0.249 0.248
12 0.710 0.750 0.336

Each line gives the elements on the shared sites in that order, the space group before relaxing if it isn't P1, the number of arrangements that symmetry makes the same as this one, the relaxed volume in Å³/atom, and the energy in meV per atom above the lowest state of Li4Fe2SnBr14 that the search found. These are the 100 lowest of the 255, in no order.

Li Li Li Li Fe Li Fe Li Fe Li Fe Li, ×2, 25.27, +55.1
Li Li Fe Li Fe Li Li Fe Fe Li Li Li, P-1, ×1, 25.46, +34.3
Li Li Li Li Fe Fe Fe Li Li Fe Li Li, ×2, 25.64, +41.7
Fe Fe Fe Li Li Li Li Li Li Li Fe Li, ×2, 25.30, +48.1
Li Fe Li Li Fe Li Li Li Fe Li Fe Li, ×2, 25.28, +47.5
Li Fe Li Li Li Li Li Li Li Fe Fe Fe, ×2, 25.58, +39.1
Fe Li Fe Fe Li Li Fe Li Li Li Li Li, ×2, 25.49, +39.0
Li Fe Li Li Fe Fe Li Li Li Fe Li Li, ×2, 25.60, +40.5
Li Fe Li Li Fe Li Li Li Fe Fe Li Li, ×2, 25.51, +58.1
Li Fe Li Li Li Fe Fe Li Li Li Fe Li, P-1, ×1, 25.34, +14.9
Li Li Li Fe Li Li Li Li Fe Fe Fe Li, ×2, 25.50, +29.4
Li Fe Li Li Fe Fe Li Li Li Li Fe Li, ×2, 25.49, +38.6
Li Li Li Fe Li Li Fe Li Li Li Fe Fe, ×2, 25.44, +58.4
Li Fe Li Fe Li Li Li Li Li Li Fe Fe, ×2, 25.33, +56.1
Li Li Li Li Fe Fe Fe Li Li Li Fe Li, ×2, 25.55, +39.8
Fe Li Fe Li Li Li Li Li Fe Li Li Fe, P-1, ×1, 25.74, +57.4
Fe Li Li Li Fe Li Fe Li Li Li Fe Li, ×2, 25.59, +46.3
Li Li Fe Li Li Li Fe Li Fe Li Fe Li, ×2, 25.45, +21.8
Li Li Fe Li Fe Li Li Li Fe Li Fe Li, ×2, 25.35, +17.4
Li Li Fe Fe Fe Li Li Li Fe Li Li Li, ×2, 25.43, +58.6
Li Li Fe Fe Li Li Li Li Li Fe Li Fe, ×2, 25.53, +39.1
Li Fe Fe Li Li Li Li Li Fe Li Fe Li, P-1, ×1, 25.27, +0.4
Fe Fe Li Li Fe Li Li Li Li Li Fe Li, ×2, 25.56, +46.1
Fe Fe Li Li Li Li Fe Li Li Li Fe Li, ×2, 25.35, +23.9
Li Li Fe Fe Li Li Fe Li Fe Li Li Li, ×2, 25.29, +52.7
Li Li Fe Fe Li Fe Fe Li Li Li Li Li, ×2, 25.48, +30.4
Li Li Fe Fe Li Li Li Li Li Li Fe Fe, ×2, 25.58, +32.2
Li Fe Fe Li Li Fe Li Li Li Li Fe Li, ×2, 25.27, +48.7
Fe Li Li Li Li Fe Li Li Fe Li Fe Li, ×2, 25.35, +57.2
Li Li Fe Li Li Li Fe Li Fe Fe Li Li, ×2, 25.41, +28.3
Li Li Fe Li Fe Li Li Li Fe Fe Li Li, ×2, 25.39, +24.5
Fe Li Li Fe Li Li Li Li Li Li Fe Fe, ×2, 25.59, +46.4
Li Fe Fe Li Fe Li Li Li Li Fe Li Li, ×2, 25.52, +38.1
Fe Li Li Li Fe Li Li Li Fe Fe Li Li, ×2, 25.63, +47.3
Li Li Fe Li Li Fe Li Li Fe Li Fe Li, ×2, 25.26, +48.0
Li Li Fe Li Fe Li Fe Li Li Fe Li Li, ×2, 25.59, +39.7
Fe Li Li Li Fe Li Li Li Fe Li Fe Li, ×2, 25.36, +31.7
Fe Li Li Li Li Li Fe Li Fe Li Fe Li, ×2, 25.49, +36.7
Li Li Fe Li Fe Li Fe Li Li Li Fe Li, ×2, 25.59, +33.1
Li Fe Fe Li Li Li Fe Li Li Li Fe Li, ×2, 25.31, +8.0
Li Fe Fe Li Fe Li Li Li Li Li Fe Li, ×2, 25.50, +31.0
Li Li Li Fe Li Li Fe Li Li Fe Fe Li, ×2, 25.60, +31.8
Li Li Li Fe Li Li Li Li Fe Li Fe Fe, ×2, 25.32, +56.4
Li Li Li Li Li Fe Fe Li Fe Li Fe Li, ×2, 25.43, +28.4
Li Fe Li Fe Li Li Li Li Li Fe Fe Li, P-1, ×1, 25.82, +44.6
Li Li Li Li Fe Fe Li Li Fe Li Fe Li, ×2, 25.36, +24.2
Li Li Fe Li Fe Li Fe Fe Li Li Li Li, ×2, 25.71, +48.2
Fe Li Fe Li Li Li Li Li Fe Li Fe Li, ×2, 25.26, +47.4
Li Li Li Li Li Li Li Li Fe Fe Fe Fe, ×2, 25.70, +50.4
Li Li Li Li Fe Fe Li Li Fe Fe Li Li, ×2, 25.44, +26.7
Li Fe Li Li Fe Li Fe Li Li Li Fe Li, ×2, 25.25, +55.3
Li Li Li Fe Li Fe Li Li Li Li Fe Fe, ×2, 25.52, +38.7
Li Fe Fe Fe Li Li Li Li Li Li Fe Li, ×2, 25.46, +22.1
Li Li Fe Li Li Li Li Li Fe Fe Li Fe, ×2, 25.44, +36.8
Fe Li Li Fe Li Li Li Li Fe Li Fe Li, ×2, 25.35, +23.9
Li Li Fe Fe Fe Li Li Li Li Li Fe Li, ×2, 25.73, +53.6
Li Li Fe Fe Li Fe Li Li Li Li Li Fe, ×2, 25.73, +50.5
Li Fe Fe Li Fe Li Fe Li Li Li Li Li, ×2, 25.30, +57.1
Li Li Fe Fe Li Li Fe Li Li Li Fe Li, ×2, 25.39, +10.3
Fe Fe Li Li Li Li Li Li Li Li Fe Fe, P-1, ×1, 25.38, +31.6
Li Fe Fe Li Li Li Li Li Li Fe Fe Li, ×2, 25.33, +49.0
Li Li Fe Fe Li Li Li Li Fe Li Li Fe, ×2, 25.32, +56.8
Li Li Fe Fe Li Li Fe Li Li Fe Li Li, ×2, 25.41, +17.1
Li Li Fe Li Fe Fe Li Li Fe Li Li Li, ×2, 25.49, +36.5
Li Li Fe Li Li Li Li Li Fe Li Fe Fe, ×2, 25.48, +30.6
Li Li Fe Li Li Fe Fe Li Fe Li Li Li, P-1, ×1, 25.69, +42.4
Fe Li Li Li Li Li Li Li Fe Fe Fe Li, ×2, 25.31, +56.7
Li Fe Li Fe Li Li Fe Li Li Li Fe Li, ×2, 25.25, +51.9
Li Li Li Li Li Fe Li Li Fe Fe Fe Li, ×2, 25.29, +53.1
Fe Li Fe Li Li Li Fe Li Fe Li Li Li, ×2, 25.71, +50.2
Fe Li Fe Li Fe Li Li Li Fe Li Li Li, ×2, 25.52, +44.5
Li Li Li Fe Fe Li Fe Li Li Li Fe Li, ×2, 25.43, +58.1
Li Fe Li Li Fe Li Li Li Li Fe Fe Li, ×2, 25.95, +53.5
Li Li Li Fe Li Fe Li Li Fe Li Fe Li, ×2, 25.35, +14.8
Li Fe Li Li Li Li Fe Li Li Fe Fe Li, ×2, 25.50, +30.2
Li Fe Li Li Fe Fe Li Li Fe Li Li Li, ×2, 25.52, +58.2
Li Li Li Li Fe Li Fe Li Li Fe Fe Li, ×2, 26.13, +54.1
Li Fe Li Li Li Li Fe Li Li Li Fe Fe, ×2, 25.34, +56.6
Li Li Li Fe Li Fe Fe Li Li Li Fe Li, ×2, 25.40, +17.2
Li Li Li Li Fe Li Li Li Fe Fe Fe Li, ×2, 25.62, +40.3
Li Li Li Li Li Li Fe Li Fe Fe Fe Li, ×2, 25.61, +41.6
Li Li Li Li Li Fe Li Li Fe Li Fe Fe, ×2, 25.45, +36.9
Li Li Li Fe Li Li Fe Li Fe Li Fe Li, ×2, 25.26, +52.1
Li Li Li Fe Li Li Li Li Li Fe Fe Fe, ×2, 25.93, +53.2
Fe Fe Fe Li Fe Li Li Li Li Li Li Li, ×2, 25.73, +57.8
Li Li Li Fe Fe Li Li Li Fe Li Fe Li, ×2, 25.37, +56.8
Li Li Li Fe Li Fe Fe Li Li Fe Li Li, P-1, ×1, 25.45, +19.2
Li Fe Fe Li Fe Fe Li Li Li Li Li Li, ×2, 25.66, +49.8
Fe Li Li Fe Li Li Fe Li Li Fe Li Li, ×2, 25.59, +40.9
Li Fe Fe Li Li Li Li Li Li Li Fe Fe, ×2, 25.36, +17.5
Li Li Fe Fe Li Li Li Li Fe Fe Li Li, P-1, ×1, 25.36, +14.8
Fe Li Li Li Li Li Li Li Fe Li Fe Fe, ×2, 25.51, +44.3
Li Li Fe Li Fe Fe Fe Li Li Li Li Li, ×2, 25.74, +51.7
Li Li Fe Li Li Li Li Li Fe Fe Fe Li, ×2, 25.30, +48.9
Li Li Fe Li Li Li Fe Li Li Li Fe Fe, ×2, 25.75, +55.4
Li Li Li Li Fe Li Li Fe Fe Li Fe Li, ×2, 25.64, +48.6
Li Li Fe Li Fe Li Fe Li Fe Li Li Li, ×2, 25.32, +57.0
Fe Li Li Fe Li Li Fe Li Li Li Fe Li, ×2, 25.41, +26.2
Li Li Fe Fe Li Li Li Li Fe Li Fe Li, ×2, 25.31, +7.8
Li Fe Fe Li Fe Li Li Li Fe Li Li Li, ×2, 25.27, +48.1

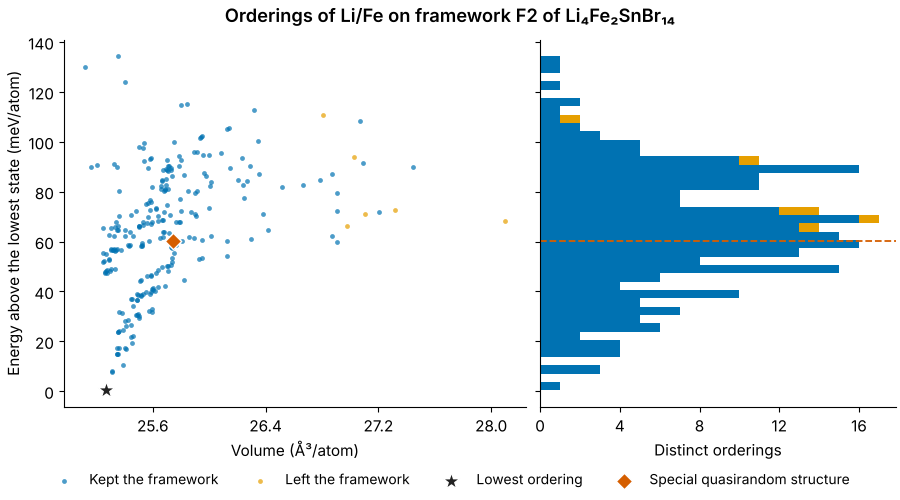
The 255 distinct orderings of Li/Fe in the 42-atom cell of framework F2 lie from +0.4 to +134.3 meV/atom once relaxed. The special quasirandom structure lies at +60.4. The mean over all arrangements is +64.9. In 6 the atoms left the framework.
